# The statistical mechanics of Y3Ga5B8O24

The nominal charges in Y3Ga5B8O24 are Y +3, Ga +3, B +3 and O -2. This works out the orderings within each of its polymorphs, which polymorph is lowest at each temperature, and whether it would split into other compounds. These energies come from a learned interatomic potential, not from DFT, and are for static structures at zero pressure. Heights are in meV per atom above the lowest state that the search found. A structure is given by its space group, its conventional cell in Å and degrees, and one atom of each site, with its Wyckoff position and fractional coordinates. Wave vectors and meshes refer to the primitive cell that was calculated, which isn't always the one printed. An atom's neighbours are those within 1.2 times the distance of its nearest, with each distance scaled by the two atoms' covalent radii, and any within the sum of those radii.

## Exchanges

The energy in eV to exchange two atoms and relax, from the cheapest to the dearest exchange tried:
In S1, in a cell of 40 atoms: B with Ga, 1.68 to 4.54; Ga with Y, 0.00 to 0.86.
In S6, in a cell of 40 atoms: B with Ga, 2.78 to 4.50; Ga with Y, 0.00 to 2.14.
In S12, in a cell of 40 atoms: B with Ga, 2.18 to 3.74; Ga with Y, 0.00 to 1.11.

## Framework F1

Framework F1 was taken from state S1. In its cell of 40 atoms, Ga and Y share sites, which gives 56 arrangements. With the shared sites taken as alike it has space group R-3c, and 16 symmetry operations map the cell on itself. Symmetry leaves 5 distinct ones, and all were relaxed.

The lowest ordering of F1:
P-1; a 4.684, b 8.143, c 10.466, α 74.6, β 89.8, γ 89.7
Y 1d 0.500 0.000 0.000
Y 1h 0.500 0.500 0.500
Y 1b 0.000 0.000 0.500
Ga 2i 0.498 0.257 0.241
Ga 2i 0.995 0.250 0.756
Ga 1c 0.000 0.500 0.000
B 2i 0.995 0.382 0.352
B 2i 0.994 0.870 0.867
B 2i 0.505 0.882 0.356
B 2i 0.504 0.383 0.876
O 2i 0.119 0.531 0.361
O 2i 0.118 0.024 0.866
O 2i 0.702 0.370 0.353
O 2i 0.703 0.865 0.863
O 2i 0.162 0.242 0.358
O 2i 0.656 0.243 0.864
O 2i 0.843 0.276 0.118
O 2i 0.324 0.257 0.640
O 2i 0.625 0.035 0.359
O 2i 0.652 0.527 0.881
O 2i 0.215 0.859 0.365
O 2i 0.208 0.372 0.884
Y has 6 O at 2.23–2.28 Å; Ga has 6 O at 1.91–2.12 Å; B has 3 O at 1.36–1.39 Å.
Volume 9.62 Å³/atom. Energy 0.0 meV/atom.

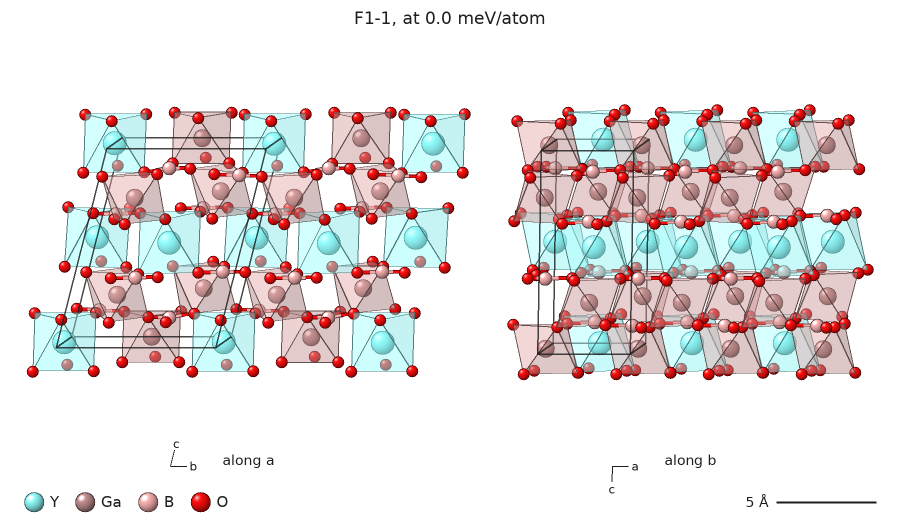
F1-1, at 0.0 meV/atom, seen along a (left) and along b (right), with its conventional cell outlined. Polyhedra are drawn round Y and Ga.

The special quasirandom structure of F1, relaxed:
P1; a 4.646, b 8.129, c 10.641, α 73.5, β 89.4, γ 89.1
Y 0.955 0.779 0.243
Y 0.480 0.503 0.500
Y 0.982 0.496 0.998
Ga 0.490 0.750 0.742
Ga 0.467 0.989 0.968
Ga 0.984 0.244 0.750
Ga 0.523 0.243 0.260
Ga 0.000 0.006 0.509
B 0.989 0.623 0.640
B 0.048 0.128 0.131
B 0.975 0.878 0.857
B 0.019 0.367 0.376
B 0.497 0.118 0.632
B 0.483 0.628 0.121
B 0.493 0.366 0.863
B 0.514 0.890 0.385
O 0.124 0.469 0.648
O 0.185 0.993 0.098
O 0.697 0.629 0.639
O 0.760 0.110 0.161
O 0.157 0.770 0.623
O 0.636 0.780 0.084
O 0.274 0.871 0.858
O 0.311 0.361 0.365
O 0.830 0.737 0.850
O 0.408 0.755 0.347
O 0.834 0.023 0.869
O 0.903 0.518 0.390
O 0.642 0.973 0.628
O 0.640 0.476 0.150
O 0.196 0.128 0.625
O 0.194 0.632 0.124
O 0.646 0.259 0.640
O 0.201 0.268 0.135
O 0.785 0.349 0.870
O 0.804 0.881 0.410
O 0.330 0.222 0.867
O 0.852 0.225 0.387
O 0.371 0.521 0.866
O 0.345 0.030 0.384
Y has 6 O at 2.21–2.37 Å; Ga has 5 or 6 O at 1.90–2.08 Å; B has 3 O at 1.34–1.40 Å.
Volume 9.63 Å³/atom. Energy +21.4 meV/atom.

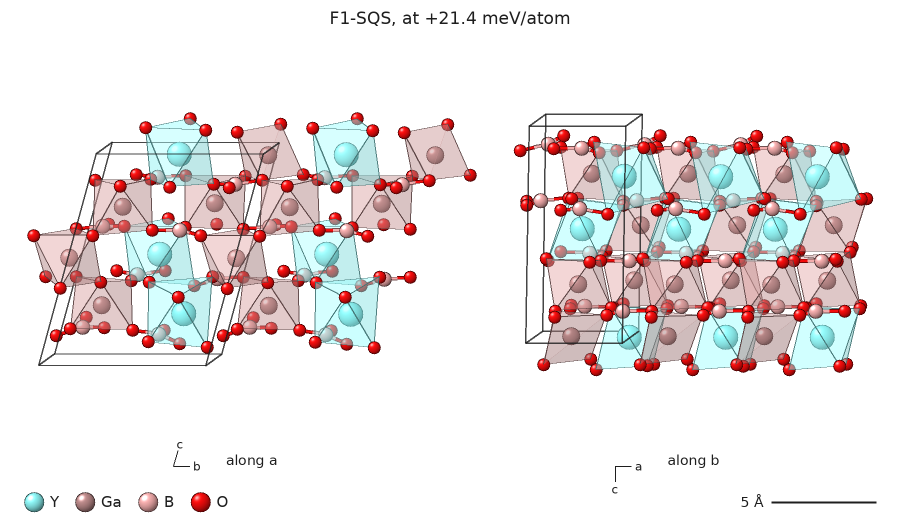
F1-SQS, at +21.4 meV/atom, seen along a (left) and along b (right), with its conventional cell outlined. Polyhedra are drawn round Y and Ga.

## Framework F2

Framework F2 was taken from state S6. In its cell of 40 atoms, Ga and Y share sites, which gives 56 arrangements. With the shared sites taken as alike it has space group C2, and 2 symmetry operations map the cell on itself. Symmetry leaves 34 distinct ones, and all were relaxed. In 2 the atoms left the framework as they relaxed.

At 300 K, kT = 0.02585 eV. For F2, the 10 largest terms g exp(−ΔE/kT), with ΔE in eV for the cell of 40 atoms above its lowest ordering, and g the number of arrangements that an ordering stands for:
2 × exp(−0.0000/0.02585) = 2
2 × exp(−0.0004/0.02585) = 1.969
1 × exp(−0.0001/0.02585) = 0.9969
1 × exp(−0.0002/0.02585) = 0.9938
1 × exp(−1.1829/0.02585) = 1.342e-20
2 × exp(−1.3645/0.02585) = 2.392e-23
2 × exp(−1.3646/0.02585) = 2.377e-23
1 × exp(−1.3644/0.02585) = 1.2e-23
1 × exp(−1.3644/0.02585) = 1.2e-23
2 × exp(−1.4786/0.02585) = 2.895e-25
The other 24 orderings add 0.
Z = 5.96, so F = −kT ln Z = -0.0461 eV for the cell, or -1.15 meV/atom. The mean ΔE is 0.0002 eV, so S = ln Z + ⟨ΔE⟩/kT = 1.785 + 0.007 = 1.792 k for the cell, against ln 56 = 4.025 k for a random arrangement.

At 900 K, kT = 0.07756 eV. For F2, the 10 largest terms g exp(−ΔE/kT), with ΔE in eV for the cell of 40 atoms above its lowest ordering, and g the number of arrangements that an ordering stands for:
2 × exp(−0.0000/0.07756) = 2
2 × exp(−0.0004/0.07756) = 1.99
1 × exp(−0.0001/0.07756) = 0.999
1 × exp(−0.0002/0.07756) = 0.9979
1 × exp(−1.1829/0.07756) = 2.377e-07
2 × exp(−1.3645/0.07756) = 4.574e-08
2 × exp(−1.3646/0.07756) = 4.564e-08
1 × exp(−1.3644/0.07756) = 2.289e-08
1 × exp(−1.3644/0.07756) = 2.289e-08
2 × exp(−1.4786/0.07756) = 1.05e-08
The other 24 orderings add 8.904e-09.
Z = 5.987, so F = −kT ln Z = -0.1388 eV for the cell, or -3.47 meV/atom. The mean ΔE is 0.0002 eV, so S = ln Z + ⟨ΔE⟩/kT = 1.790 + 0.002 = 1.792 k for the cell, against ln 56 = 4.025 k for a random arrangement.

For F2 against temperature: the mean energy and the free energy of the arrangements (meV/atom above the lowest state, without vibrations), their entropy and heat capacity (k per atom), the lowest ordering's share, and the Warren–Cowley parameters of nearest shared sites (Ga-Y), which are negative where unlike neighbours are commoner than by chance. Where the atoms' sizes differ much, that shell can miss the longer bonds, and since the parameters are normalised by the overall composition they can then pass their usual bounds. An ordering's symmetry copies count as arrangements here. A random arrangement's entropy is 0.101 k per atom.
100 K: E +15.6, F +15.2, S 0.045, C 0.000, lowest 34%, α -0.24
200 K: E +15.6, F +14.8, S 0.045, C 0.000, lowest 34%, α -0.24
300 K: E +15.6, F +14.4, S 0.045, C 0.000, lowest 34%, α -0.24
450 K: E +15.6, F +13.8, S 0.045, C 0.000, lowest 33%, α -0.24
600 K: E +15.6, F +13.2, S 0.045, C 0.000, lowest 33%, α -0.24
750 K: E +15.6, F +12.7, S 0.045, C 0.000, lowest 33%, α -0.24
900 K: E +15.6, F +12.1, S 0.045, C 0.000, lowest 33%, α -0.24
1050 K: E +15.6, F +11.5, S 0.045, C 0.000, lowest 33%, α -0.24
1200 K: E +15.6, F +10.9, S 0.045, C 0.000, lowest 33%, α -0.24
1500 K: E +15.6, F +9.8, S 0.045, C 0.000, lowest 33%, α -0.24
1800 K: E +15.6, F +8.6, S 0.045, C 0.001, lowest 33%, α -0.24

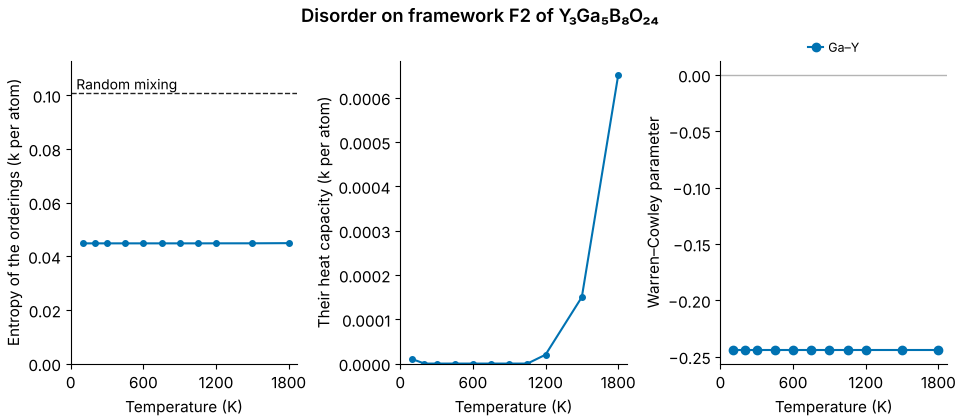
The orderings of framework F2 in equilibrium, without vibrations. Their entropy is 0.045 k per atom at 300 K and 0.045 at 900 K, against 0.101 for random mixing. A negative Warren–Cowley parameter means that unlike neighbours are commoner than by chance.

The lowest ordering of F2:
C2; a 11.504, b 9.536, c 7.462, α 90.0, β 104.7, γ 90.0
Y 2b 0.000 0.454 0.500
Y 2b 0.000 0.992 0.500
Y 2a 0.000 0.489 0.000
Ga 4c 0.778 0.775 0.050
Ga 2a 0.000 0.951 0.000
Ga 4c 0.770 0.271 0.554
B 4c 0.978 0.219 0.191
B 4c 0.972 0.728 0.712
B 4c 0.257 0.500 0.750
B 4c 0.746 0.554 0.753
O 4c 0.675 0.430 0.100
O 4c 0.196 0.426 0.599
O 4c 0.982 0.586 0.725
O 4c 0.942 0.296 0.680
O 4c 0.952 0.806 0.156
O 4c 0.012 0.076 0.802
O 4c 0.754 0.645 0.251
O 4c 0.319 0.622 0.405
O 4c 0.813 0.618 0.910
O 4c 0.898 0.796 0.566
O 4c 0.893 0.296 0.065
O 4c 0.742 0.409 0.750
Y has 6 O at 2.15–2.42 Å; Ga has 6 O at 1.92–2.05 Å; B has 3 O at 1.36–1.39 Å.
Volume 9.90 Å³/atom. Energy +15.6 meV/atom.

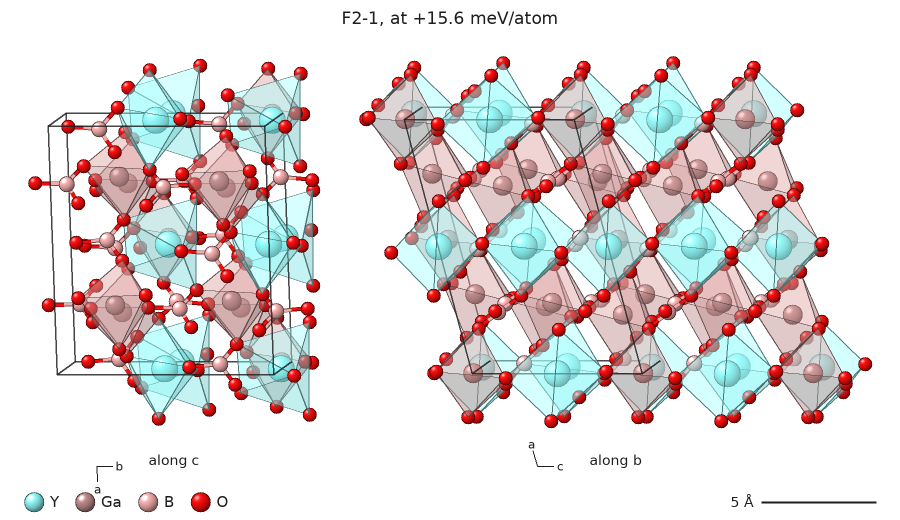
F2-1, at +15.6 meV/atom, seen along c (left) and along b (right), with its conventional cell outlined. Polyhedra are drawn round Y and Ga.

The special quasirandom structure of F2, relaxed:
P1; a 7.234, b 7.602, c 7.663, α 77.0, β 79.5, γ 79.8
Y 0.507 0.496 0.523
Y 0.483 0.035 0.512
Y 0.465 0.971 0.060
Ga 0.959 0.557 0.986
Ga 0.997 0.957 0.041
Ga 0.034 0.014 0.449
Ga 0.555 0.494 0.949
Ga 0.015 0.455 0.537
B 0.808 0.211 0.756
B 0.263 0.674 0.244
B 0.749 0.726 0.308
B 0.202 0.259 0.795
B 0.241 0.754 0.752
B 0.766 0.258 0.232
B 0.254 0.292 0.176
B 0.722 0.828 0.737
O 0.895 0.100 0.240
O 0.397 0.622 0.763
O 0.228 0.551 0.407
O 0.102 0.761 0.897
O 0.343 0.260 0.653
O 0.839 0.760 0.137
O 0.805 0.583 0.441
O 0.191 0.110 0.933
O 0.675 0.361 0.749
O 0.767 0.396 0.084
O 0.545 0.922 0.787
O 0.104 0.423 0.163
O 0.426 0.649 0.124
O 0.953 0.213 0.597
O 0.628 0.272 0.377
O 0.803 0.073 0.902
O 0.817 0.901 0.573
O 0.425 0.287 0.060
O 0.253 0.136 0.316
O 0.762 0.659 0.839
O 0.227 0.876 0.591
O 0.164 0.847 0.227
O 0.067 0.418 0.783
O 0.567 0.816 0.345
Y has 6 or 7 O at 2.16–2.58 Å (uncounted ones from 2.67); Ga has 4 to 6 O at 1.83–2.11 Å; B has 3 O at 1.34–1.45 Å.
Volume 9.99 Å³/atom. Energy +59.7 meV/atom.

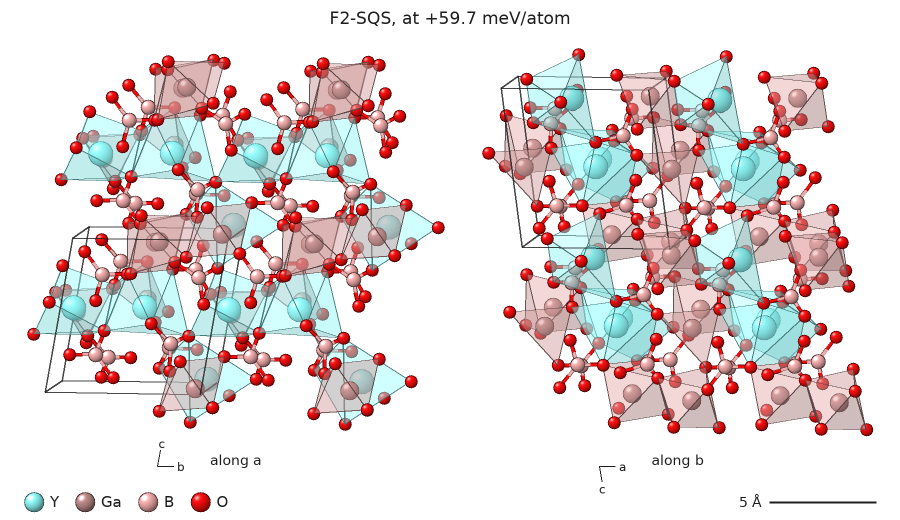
F2-SQS, at +59.7 meV/atom, seen along a (left) and along b (right), with its conventional cell outlined. Polyhedra are drawn round Y and Ga.

## Framework F3

Framework F3 was taken from state S12. In its cell of 40 atoms, Ga and Y share sites, which gives 56 arrangements. With the shared sites taken as alike it has space group P1, and 2 symmetry operations map the cell on itself. Symmetry leaves 28 distinct ones, and all were relaxed.

At 300 K, kT = 0.02585 eV. For F3, the 10 largest terms g exp(−ΔE/kT), with ΔE in eV for the cell of 40 atoms above its lowest ordering, and g the number of arrangements that an ordering stands for:
2 × exp(−0.0000/0.02585) = 2
2 × exp(−0.1330/0.02585) = 0.01168
2 × exp(−0.7106/0.02585) = 2.306e-12
2 × exp(−0.8348/0.02585) = 1.895e-14
2 × exp(−0.8349/0.02585) = 1.887e-14
2 × exp(−0.8764/0.02585) = 3.792e-15
2 × exp(−0.9402/0.02585) = 3.204e-16
2 × exp(−0.9403/0.02585) = 3.199e-16
2 × exp(−0.9603/0.02585) = 1.474e-16
2 × exp(−0.9807/0.02585) = 6.694e-17
The other 18 orderings add 4.441e-16.
Z = 2.012, so F = −kT ln Z = -0.0181 eV for the cell, or -0.45 meV/atom. The mean ΔE is 0.0008 eV, so S = ln Z + ⟨ΔE⟩/kT = 0.699 + 0.030 = 0.729 k for the cell, against ln 56 = 4.025 k for a random arrangement.

At 900 K, kT = 0.07756 eV. For F3, the 10 largest terms g exp(−ΔE/kT), with ΔE in eV for the cell of 40 atoms above its lowest ordering, and g the number of arrangements that an ordering stands for:
2 × exp(−0.0000/0.07756) = 2
2 × exp(−0.1330/0.07756) = 0.3602
2 × exp(−0.7106/0.07756) = 0.0002097
2 × exp(−0.8348/0.07756) = 4.232e-05
2 × exp(−0.8349/0.07756) = 4.226e-05
2 × exp(−0.8764/0.07756) = 2.475e-05
2 × exp(−0.9402/0.07756) = 1.086e-05
2 × exp(−0.9403/0.07756) = 1.086e-05
2 × exp(−0.9603/0.07756) = 8.384e-06
2 × exp(−0.9807/0.07756) = 6.445e-06
The other 18 orderings add 1.712e-05.
Z = 2.361, so F = −kT ln Z = -0.0666 eV for the cell, or -1.67 meV/atom. The mean ΔE is 0.0204 eV, so S = ln Z + ⟨ΔE⟩/kT = 0.859 + 0.263 = 1.122 k for the cell, against ln 56 = 4.025 k for a random arrangement.

For F3 against temperature: the mean energy and the free energy of the arrangements (meV/atom above the lowest state, without vibrations), their entropy and heat capacity (k per atom), the lowest ordering's share, and the Warren–Cowley parameters of nearest shared sites (Ga-Y), which are negative where unlike neighbours are commoner than by chance. Where the atoms' sizes differ much, that shell can miss the longer bonds, and since the parameters are normalised by the overall composition they can then pass their usual bounds. An ordering's symmetry copies count as arrangements here. A random arrangement's entropy is 0.101 k per atom.
100 K: E +24.9, F +24.7, S 0.017, C 0.000, lowest 100%, α -0.65
200 K: E +24.9, F +24.6, S 0.017, C 0.001, lowest 100%, α -0.65
300 K: E +24.9, F +24.4, S 0.018, C 0.004, lowest 99%, α -0.65
450 K: E +25.0, F +24.2, S 0.021, C 0.009, lowest 97%, α -0.65
600 K: E +25.1, F +23.9, S 0.024, C 0.011, lowest 93%, α -0.64
750 K: E +25.3, F +23.6, S 0.026, C 0.011, lowest 89%, α -0.64
900 K: E +25.4, F +23.2, S 0.028, C 0.010, lowest 85%, α -0.63
1050 K: E +25.5, F +22.9, S 0.030, C 0.009, lowest 81%, α -0.63
1200 K: E +25.7, F +22.5, S 0.031, C 0.010, lowest 78%, α -0.63
1500 K: E +26.0, F +21.6, S 0.033, C 0.014, lowest 73%, α -0.62
1800 K: E +26.4, F +20.7, S 0.037, C 0.023, lowest 68%, α -0.61

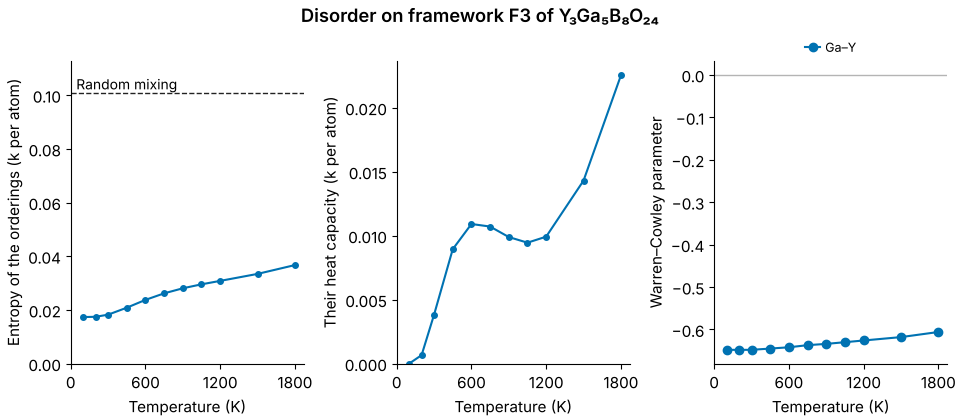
The orderings of framework F3 in equilibrium, without vibrations. Their entropy is 0.018 k per atom at 300 K and 0.028 at 900 K, against 0.101 for random mixing. A negative Warren–Cowley parameter means that unlike neighbours are commoner than by chance.

The lowest ordering of F3:
P1; a 4.678, b 8.122, c 10.486, α 101.6, β 91.5, γ 90.4
Y 0.488 0.018 0.001
Y 0.495 0.504 0.506
Y 0.985 0.003 0.507
Ga 0.481 0.768 0.253
Ga 0.990 0.731 0.761
Ga 0.968 0.271 0.247
Ga 0.518 0.241 0.762
Ga 0.974 0.545 0.022
B 0.986 0.631 0.358
B 0.028 0.093 0.859
B 0.972 0.908 0.144
B 0.010 0.376 0.656
B 0.473 0.133 0.358
B 0.507 0.602 0.884
B 0.477 0.414 0.130
B 0.491 0.870 0.647
O 0.861 0.480 0.363
O 0.782 0.849 0.641
O 0.279 0.643 0.361
O 0.220 0.221 0.878
O 0.822 0.770 0.367
O 0.131 0.935 0.864
O 0.683 0.899 0.152
O 0.845 0.235 0.648
O 0.092 0.060 0.135
O 0.876 0.524 0.649
O 0.133 0.763 0.130
O 0.209 0.600 0.885
O 0.348 0.980 0.362
O 0.664 0.458 0.888
O 0.765 0.152 0.368
O 0.658 0.746 0.882
O 0.307 0.273 0.362
O 0.741 0.112 0.859
O 0.178 0.410 0.124
O 0.321 0.731 0.644
O 0.625 0.271 0.135
O 0.303 0.365 0.652
O 0.623 0.564 0.134
O 0.379 0.024 0.639
Y has 6 or 7 O at 2.18–2.60 Å; Ga has 5 or 6 O at 1.88–2.14 Å; B has 3 O at 1.35–1.40 Å.
Volume 9.75 Å³/atom. Energy +24.9 meV/atom.

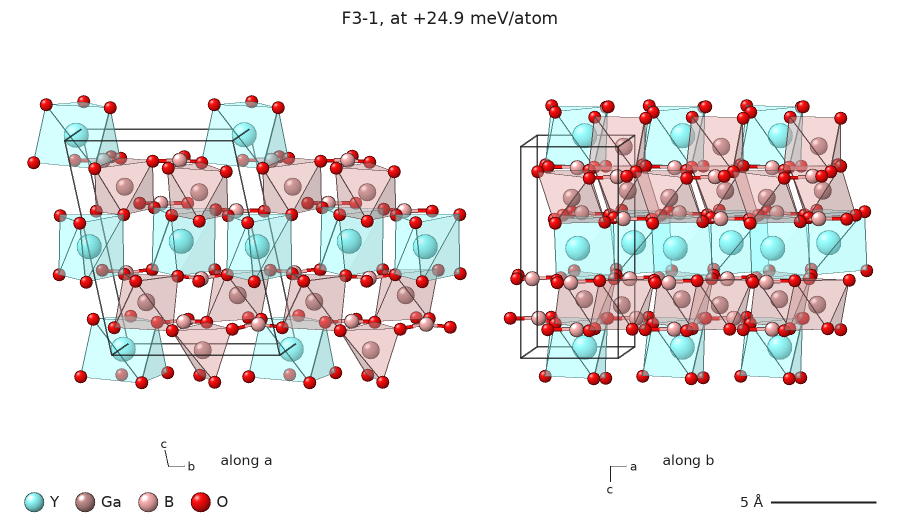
F3-1, at +24.9 meV/atom, seen along a (left) and along b (right), with its conventional cell outlined. Polyhedra are drawn round Y and Ga.

The special quasirandom structure of F3, relaxed:
P1; a 4.675, b 8.105, c 10.776, α 101.6, β 94.9, γ 92.8
Y 0.497 0.788 0.261
Y 0.010 0.744 0.765
Y 0.998 0.028 0.517
Ga 0.496 0.055 0.028
Ga 0.415 0.495 0.515
Ga 0.013 0.280 0.254
Ga 0.512 0.218 0.777
Ga 0.968 0.534 0.020
B 0.041 0.628 0.366
B 0.022 0.111 0.889
B 0.992 0.915 0.124
B 0.907 0.368 0.624
B 0.527 0.158 0.378
B 0.484 0.581 0.879
B 0.488 0.409 0.124
B 0.478 0.857 0.638
O 0.883 0.480 0.344
O 0.763 0.869 0.628
O 0.340 0.624 0.383
O 0.168 0.237 0.856
O 0.931 0.783 0.365
O 0.163 0.976 0.922
O 0.696 0.915 0.111
O 0.754 0.228 0.646
O 0.163 0.064 0.162
O 0.774 0.511 0.612
O 0.112 0.762 0.112
O 0.191 0.571 0.889
O 0.420 0.016 0.415
O 0.650 0.441 0.883
O 0.811 0.150 0.354
O 0.608 0.725 0.859
O 0.373 0.297 0.373
O 0.725 0.101 0.891
O 0.189 0.404 0.122
O 0.317 0.705 0.618
O 0.633 0.266 0.126
O 0.190 0.350 0.603
O 0.637 0.557 0.121
O 0.329 0.999 0.674
Y has 6 or 7 O at 2.20–2.67 Å; Ga has 4 to 6 O at 1.82–2.14 Å (uncounted ones from 2.21); B has 3 O at 1.33–1.41 Å.
Volume 9.94 Å³/atom. Energy +73.6 meV/atom.

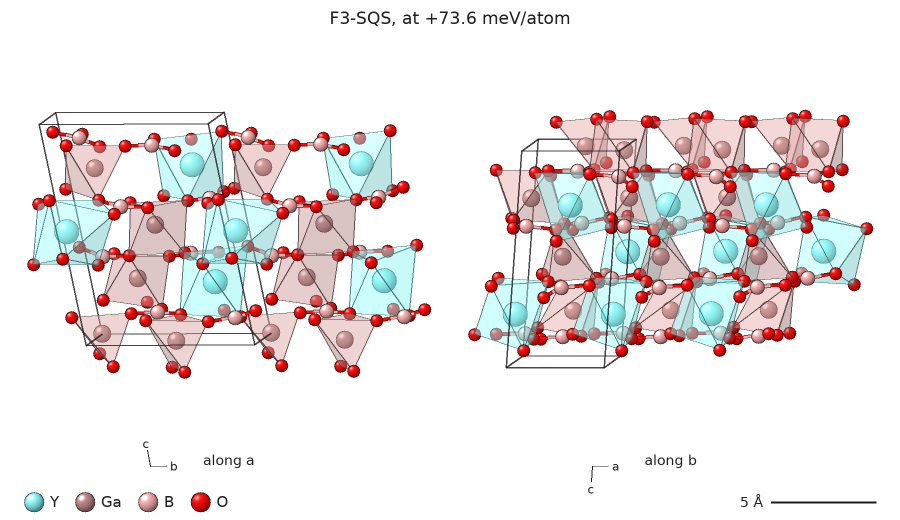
F3-SQS, at +73.6 meV/atom, seen along a (left) and along b (right), with its conventional cell outlined. Polyhedra are drawn round Y and Ga.

## Competing phases

96 phases of these elements were relaxed in the same potential. They are known or predicted structures, some with an element swapped. The lowest mixture of them with the composition Y3Ga5B8O24, by shares of the atoms, with formation energies in eV per atom:
0.6250 of GaBO3 (R-3c), -2.4754
0.3750 of YBO3 (C2/c), -3.4823
The mixture's formation energy is -2.8530 and that of the lowest state of Y3Ga5B8O24 is -2.8220 eV per atom, so the crystal lies 31.0 meV/atom above the mixture at 0 K, without zero-point energy. At 0 K in this potential, Y3Ga5B8O24 is unstable against decomposition into GaBO3 and YBO3. A competing phase that the list lacks would raise that height.

Other phases, with the space group that each started in, its formation energy in eV per atom and its height in meV per atom above that mixture's plane, which isn't unique, as the mixture has fewer phases than elements:
Ga (Cmce) 0.000, 0
Y2B4O9 (P-1) -3.210, 0
YBO3 (Cmcm) -3.481, +1
YB5O9 (P21/c) -2.935, +3
YB3O6 (Pbcn) -3.070, +4
YB3O6 (Ibam) -3.069, +5
YB3O6 (C2/c) -3.066, +8
YGa3B4O12 (R32) -2.714, +13
YB3O6 (Pca21) -3.060, +14
B2O3 (Cmc21) -2.651, +14
Ga (I4/mmm) 0.017, +17
Ga (Cmcm) 0.020, +20
Ga (Cmcm) 0.021, +21
B2O3 (P3121) -2.640, +25
YBO3 (P-1) -3.447, +36
YBO3 (R-3c) -3.439, +43
Ga2O3 (C2/m) -2.241, +44
Ga4B6O15 (R3) -2.467, +46
Ga4B2O9 (Cm) -2.355, +56
Ga2O3 (Pna21) -2.224, +61
Ga2O3 (R-3c) -2.224, +61
GaO (Imm2) -1.835, +69
Y3Ga5O12 (Ia-3d) -2.952, +89
YGaO3 (Pnma) -3.121, +171
YGaO3 (P63cm) -3.109, +183
YGaO3 (P63/mmc) -3.092, +200
Y4Ga2O9 (P21/c) -3.388, +240
Y3GaO6 (Cmc21) -3.551, +244
Y4Ga2O9 (Pbcn) -3.343, +284
Y2O3 (Ia-3) -3.956, +343
YGa6 (P4/nbm) -0.355, +364
Y2O3 (C2/m) -3.923, +376
Y2O3 (P21/m) -3.915, +384
Y2O3 (R-3c) -3.906, +392
YGa4 (Imma) -0.461, +545
YGa4 (P21/m) -0.448, +559
B6O (R-3m) -0.770, +590
Y3Ga11 (Immm) -0.466, +612
Y2Ga7 (P-3m1) -0.492, +627
B36O5 (P-1) -0.641, +659
YGa3 (R-3m) -0.584, +674
YGa3 (P63/mmc) -0.583, +676
B84O11 (P1) -0.605, +678
YGa3 (P63/mmc) -0.578, +680
B8O (P21/m) -0.577, +692
B8O (Cm) -0.577, +692
B8O (Pm) -0.577, +693
Y3Ga8 (C2/m) -0.602, +771
Y2Ga5 (C2/m) -0.625, +813
YO2 (C2/m) -3.313, +904
B (R-3m) 0.000, +952
YGa2 (P6/mmm) -0.718, +960
YGa2 (Imma) -0.701, +977
B (Pnnm) 0.027, +979
B (R-3m) 0.051, +1003
YB12 (Fm-3m) -0.256, +1010
B (P42/nnm) 0.135, +1087
YB6 (Pm-3m) -0.419, +1116
YB4 (P4/mbm) -0.638, +1130
Y3Ga5 (Pnma) -0.727, +1161
Y3Ga5 (Cmcm) -0.719, +1169
Y2Ga3 (Cmcm) -0.719, +1295
Y3Ga4 (Immm) -0.720, +1438
Y2B5 (P21/c) -0.641, +1478
Y2B5 (C2/c) -0.627, +1492
Y5Ga2B8 (P4/mbm) -0.658, +1528
Y5Ga6 (Cmmm) -0.722, +1566
YB2 (P6/mmm) -0.651, +1662
YGa (Cmcm) -0.727, +1790
Y5Ga4 (C2/m) -0.642, +2154
Y3GaO (Cmcm) -1.594, +2189
Y3Ga2 (I4/mcm) -0.630, +2391
Y19Ga13 (P4) -0.587, +2402
Y3Ga2 (P4/mbm) -0.600, +2421
Y5Ga3 (P4/ncc) -0.582, +2564
Y5Ga3 (I4/mcm) -0.582, +2565
Y5Ga3 (C2/m) -0.578, +2568
YB (Cmcm) -0.424, +2569
Y5Ga3 (P63/mcm) -0.563, +2584
Y2Ga (Pnma) -0.489, +2868
Y2Ga (P63/mmc) -0.451, +2905
Y9Ga4 (I4/m) -0.459, +3026
Y5Ga2 (C2/c) -0.402, +3194
Y3Ga (Immm) -0.332, +3444
O2 (P41212) -0.002, +3806
O2 (C2/m) -0.001, +3808
Y (P63/mmc) 0.000, +5034
Y (R-3m) 0.010, +5044
Y (P63/mmc) 0.017, +5051
Y (Fm-3m) 0.040, +5075

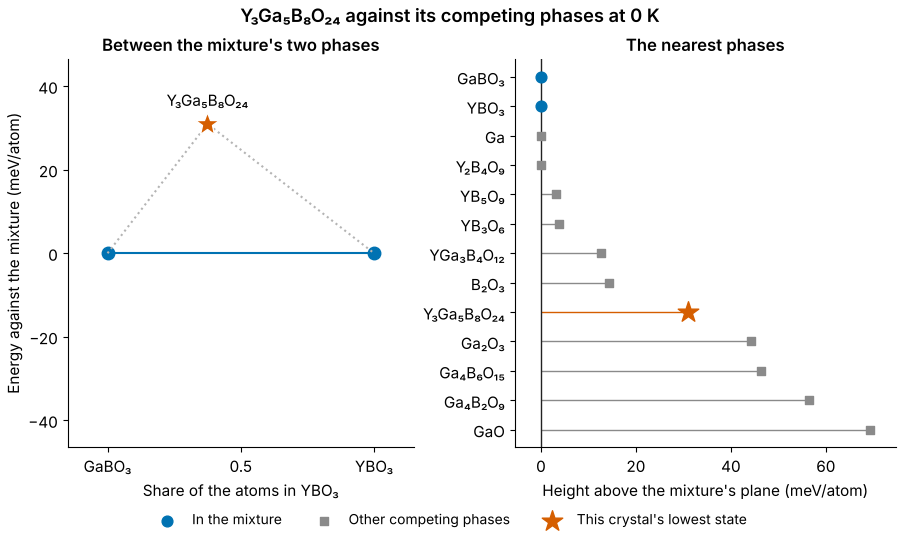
At 0 K the lowest state of Y3Ga5B8O24 lies 31.0 meV/atom above the lowest mixture of the competing phases that were tried, which by shares of the atoms is 62% GaBO3 and 37% YBO3. On the right, the lowest form of each nearby phase is set against a plane through the mixture's energies. With fewer phases than elements that plane isn't unique, so the other phases' heights depend on its choice.

## The polymorphs against temperature

A polymorph is one ordered structure, or one framework with all its orderings, and states of nearly the same structure count as one. Its free energy is its static energy, with the free energy of its own orderings if it has any, plus harmonic vibrations, which for a framework are interpolated between those of up to three orderings. The symmetry copies of a framework's lowest ordering don't count as entropy in it, though some may remain where its symmetry wasn't found. Polymorphs don't mix: at each temperature the crystal takes the one of lowest free energy. The harmonic estimate flatters floppy frameworks, above all when hot, and knows nothing of melting. Orderings are worked out for only a few frameworks at most, so any other polymorph has no entropy of mixing, and its free energy is an upper bound.

The polymorphs in order of free energy at 300 K, with the space group (at a tolerance of its own, so it can differ from the other tables') and the volume in Å³/atom of the lowest state, and the energy in meV per atom above the products: static, and then the free energy at 100, 300, 600 and 900 K:
F1, P-1, 9.62: +31.0; +28.9, +26.2, +21.0, +19.0 (orderings of one framework)
F2, C2, 9.90: +46.5; +43.5, +38.9, +30.7, +25.9 (orderings of one framework)
F3, P1, 9.75: +55.9; +53.7, +50.5, +44.5, +41.5 (orderings of one framework)
S39, P1, 9.83: +63.5; +60.8, +57.0, +50.2, +46.7
S44, P1, 9.96: +65.4; +62.6, +59.4, +53.4, +50.7
S56, P1, 9.81: +67.3; +64.4, +60.7, +54.0, +50.6
S60, P1, 9.78: +68.1; +66.0, +62.4, +55.9, +52.8
S63, P1, 9.84: +68.8; +66.0, +62.5, +56.0, +53.0
S68, P1, 9.83: +69.6; +67.2, +63.7, +57.3, +54.4
S75, P1, 9.85: +71.9; +69.1, +65.2, +58.3, +54.7
S81, P1, 9.71: +72.2; +69.3, +66.0, +59.9, +57.2
S88, P2, 9.94: +72.9; +69.9, +66.0, +58.8, +54.9
S85, P1, 9.79: +72.6; +70.0, +66.5, +60.1, +57.1

Would Y3Ga5B8O24 split into other compounds? At each temperature in K, its lowest polymorph, that polymorph's free energy in meV per atom above the products', so that it splits where this is positive, and the reaction:
0 (static): S1, +31.0; Y3Ga5B8O24 → 5 GaBO3 + 3 YBO3
100: F1, +28.9; Y3Ga5B8O24 → 5 GaBO3 + 3 YBO3
200: F1, +27.7; Y3Ga5B8O24 → 5 GaBO3 + 3 YBO3
300: F1, +26.2; Y3Ga5B8O24 → 5 GaBO3 + 3 YBO3
450: F1, +23.7; Y3Ga5B8O24 → 5 GaBO3 + 3 YBO3
600: F1, +21.0; Y3Ga5B8O24 → 5 GaBO3 + 3 YBO3
750: F1, +19.4; 3 Y3Ga5B8O24 → 4 YBO3 + 5 YGa3B4O12
900: F1, +19.0; 3 Y3Ga5B8O24 → 4 YBO3 + 5 YGa3B4O12

In this potential, at 100, 200, 300, 450 and 600 K Y3Ga5B8O24 is unstable, and would split into GaBO3 and YBO3; at 750 and 900 K it is unstable, and would split into YBO3 and YGa3B4O12. The products are the lowest mixture of the competing phases at each temperature, as ordered harmonic solids or ideal gases at 1 bar. There are no liquids, so a temperature at which a gas appears is rough. They form no solid solutions, which flatters a hot crystal. Nothing here says how fast it would split. Among the products at 0 K, YBO3 came from a known structure with an element swapped.

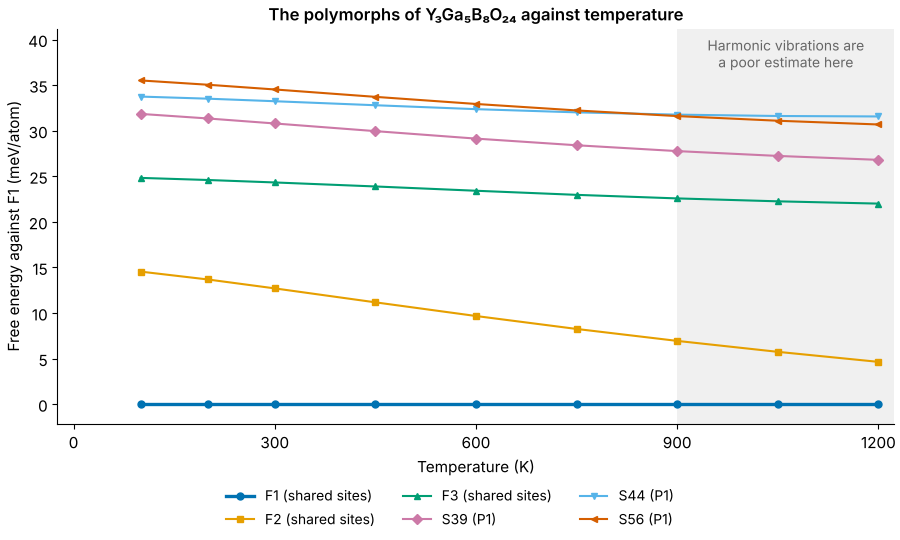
The free energies of the 6 polymorphs that come nearest to the lowest at some temperature up to 900 K, each with harmonic vibrations and any orderings of its own. The lowest is F1 from 100 to 900 K. The next is F2 at 300 K, 12.7 meV/atom higher, and F2 at 900 K, 6.9 meV/atom higher.

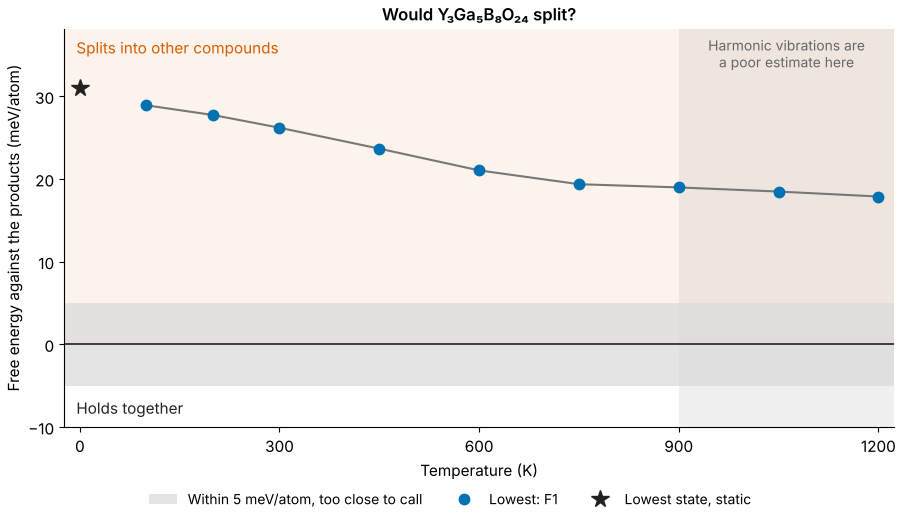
The free energy of the lowest polymorph against the lowest products at each temperature, in the learned potential with harmonic vibrations on both sides. It lies at +26.2 meV/atom at 300 K and +19.0 at 900 K. The products are GaBO3 and YBO3 at 300 K, and YBO3 and YGa3B4O12 at 900 K. They form no solid solutions, and nothing is allowed to melt.
